# Thermoelectric transport: K6CaPbSe4O12F2, polymorph F1

The bands are VASP's, in r²SCAN, with a Hubbard U where the polymorph has one.

The nominal charges in K6CaPbSe4O12F2 are K +1, Ca +2, Pb +2, Se +4, O -2 and F -1.

## Thermoelectric transport in K6CaPbSe4O12F2 (F1)

The values are those of one ordering, F1-1, which stands for 97% of the polymorph at 300 K. The other orderings are left out, and so is the scattering by disorder. The bands, and any rates of scattering, are those of the calculation of the carriers.

### From the bands alone

The Seebeck coefficient S is the mean entropy that a carrier takes with it, over its charge. It depends on how the time between collisions changes with energy, and not on its size, so with few carriers, all of one kind, the bands nearly settle it. Rigid bands are filled to each doping. Two simple models show how much it hangs on the scattering: one time for all carriers, and a rate in proportion to the density of states, as sound waves give. σ/τ is the conductivity for each second of that one time. A mean S is tr(σS)/tr σ, in which each direction counts by its conductivity, so off-diagonal terms can put it outside the three entries shown. The second model's rate can turn the sign of S, which is that model's doing and no prediction. Where heat excites about as many carriers as the doping gives, electrons and holes cancel in S, which then hangs on the gap and on the ratio of their times.

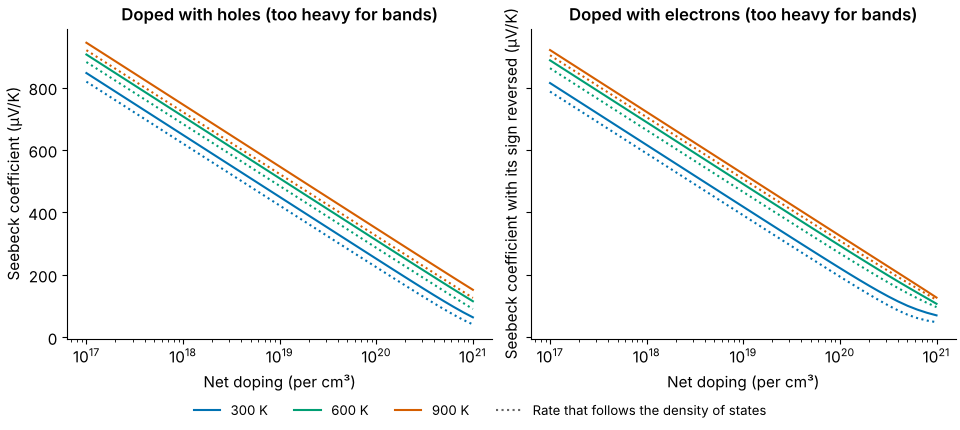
The Seebeck coefficient of K6CaPbSe4O12F2 (F1) from its bands alone, for grains side by side. Solid lines give every carrier the same time between collisions, and dotted ones a rate of scattering in proportion to the density of states. Where the carriers are too heavy for bands, the values are only formal.

With holes, which are too heavy for band transport, so that these are formal values, BoltzTraP2's sums give the following, with S in μV/K:

| T (K) | Net doping per cm³ | Fermi level into the band (eV) | S xx | S yy | S zz | Mean S | Mean S in the second model | σ/τ (S/(m s)) |
| --- | --- | --- | --- | --- | --- | --- | --- | --- |
| 300 | 10¹⁷ | −0.208 | +846 | +850 | +861 | +847 | +819 | 3.85×10¹⁴ |
| 300 | 3×10¹⁷ | −0.179 | +752 | +756 | +766 | +752 | +724 | 1.15×10¹⁵ |
| 300 | 10¹⁸ | −0.148 | +648 | +652 | +662 | +648 | +621 | 3.85×10¹⁵ |
| 300 | 3×10¹⁸ | −0.120 | +553 | +557 | +568 | +554 | +526 | 1.15×10¹⁶ |
| 300 | 10¹⁹ | −0.088 | +449 | +453 | +464 | +450 | +422 | 3.83×10¹⁶ |
| 300 | 3×10¹⁹ | −0.059 | +355 | +358 | +371 | +355 | +328 | 1.14×10¹⁷ |
| 300 | 10²⁰ | −0.026 | +251 | +254 | +270 | +252 | +225 | 3.68×10¹⁷ |
| 300 | 3×10²⁰ | +0.009 | +156 | +157 | +183 | +158 | +132 | 1.01×10¹⁸ |
| 300 | 10²¹ | +0.063 | +61 | +49 | +109 | +64 | +41 | 2.39×10¹⁸ |
| 600 | 10¹⁷ | −0.466 | +903 | +896 | +954 | +906 | +882 | 2.28×10¹⁴ |
| 600 | 3×10¹⁷ | −0.409 | +808 | +802 | +859 | +811 | +787 | 6.84×10¹⁴ |
| 600 | 10¹⁸ | −0.347 | +704 | +698 | +755 | +708 | +684 | 2.28×10¹⁵ |
| 600 | 3×10¹⁸ | −0.290 | +610 | +603 | +661 | +613 | +589 | 6.84×10¹⁵ |
| 600 | 10¹⁹ | −0.227 | +506 | +499 | +557 | +509 | +485 | 2.27×10¹⁶ |
| 600 | 3×10¹⁹ | −0.170 | +411 | +405 | +463 | +415 | +391 | 6.78×10¹⁶ |
| 600 | 10²⁰ | −0.106 | +307 | +300 | +360 | +311 | +287 | 2.21×10¹⁷ |
| 600 | 3×10²⁰ | −0.045 | +213 | +205 | +269 | +217 | +193 | 6.22×10¹⁷ |
| 600 | 10²¹ | +0.034 | +110 | +99 | +174 | +116 | +91 | 1.67×10¹⁸ |
| 900 | 10¹⁷ | −0.744 | +937 | +934 | +995 | +944 | +920 | 1.51×10¹⁴ |
| 900 | 3×10¹⁷ | −0.659 | +842 | +840 | +901 | +849 | +825 | 4.51×10¹⁴ |
| 900 | 10¹⁸ | −0.566 | +739 | +736 | +797 | +746 | +722 | 1.50×10¹⁵ |
| 900 | 3×10¹⁸ | −0.481 | +644 | +641 | +703 | +651 | +627 | 4.51×10¹⁵ |
| 900 | 10¹⁹ | −0.387 | +540 | +537 | +599 | +547 | +523 | 1.50×10¹⁶ |
| 900 | 3×10¹⁹ | −0.302 | +446 | +443 | +504 | +453 | +429 | 4.48×10¹⁶ |
| 900 | 10²⁰ | −0.207 | +342 | +339 | +401 | +349 | +325 | 1.47×10¹⁷ |
| 900 | 3×10²⁰ | −0.118 | +247 | +244 | +307 | +255 | +230 | 4.21×10¹⁷ |
| 900 | 10²¹ | −0.011 | +143 | +142 | +206 | +152 | +126 | 1.20×10¹⁸ |

With four different tenths of the k-points left out of the fit, the mean S at 300 K and 10¹⁹ holes per cm³ is +450.1, +449.2, +449.8 and +450.5.

With electrons, which are too heavy for band transport, so that these are formal values, BoltzTraP2's sums give the following, with S in μV/K:

| T (K) | Net doping per cm³ | Fermi level into the band (eV) | S xx | S yy | S zz | Mean S | Mean S in the second model | σ/τ (S/(m s)) |
| --- | --- | --- | --- | --- | --- | --- | --- | --- |
| 300 | 10¹⁷ | −0.193 | −834 | −784 | −834 | −815 | −787 | 7.56×10¹⁴ |
| 300 | 3×10¹⁷ | −0.164 | −739 | −690 | −740 | −720 | −693 | 2.27×10¹⁵ |
| 300 | 10¹⁸ | −0.133 | −636 | −586 | −636 | −616 | −589 | 7.56×10¹⁵ |
| 300 | 3×10¹⁸ | −0.104 | −541 | −491 | −542 | −522 | −494 | 2.27×10¹⁶ |
| 300 | 10¹⁹ | −0.073 | −438 | −387 | −438 | −418 | −391 | 7.53×10¹⁶ |
| 300 | 3×10¹⁹ | −0.043 | −344 | −292 | −344 | −324 | −297 | 2.24×10¹⁷ |
| 300 | 10²⁰ | −0.008 | −243 | −185 | −241 | −222 | −195 | 7.27×10¹⁷ |
| 300 | 3×10²⁰ | +0.034 | −158 | −83 | −151 | −135 | −106 | 2.01×10¹⁸ |
| 300 | 10²¹ | +0.108 | −83 | +26 | −105 | −70 | −49 | 5.37×10¹⁸ |
| 600 | 10¹⁷ | −0.432 | −905 | −823 | −952 | −887 | −862 | 6.04×10¹⁴ |
| 600 | 3×10¹⁷ | −0.375 | −811 | −728 | −857 | −793 | −767 | 1.81×10¹⁵ |
| 600 | 10¹⁸ | −0.313 | −707 | −624 | −754 | −689 | −664 | 6.04×10¹⁵ |
| 600 | 3×10¹⁸ | −0.256 | −612 | −529 | −659 | −594 | −569 | 1.81×10¹⁶ |
| 600 | 10¹⁹ | −0.193 | −509 | −426 | −556 | −491 | −466 | 6.02×10¹⁶ |
| 600 | 3×10¹⁹ | −0.136 | −414 | −330 | −462 | −396 | −371 | 1.80×10¹⁷ |
| 600 | 10²⁰ | −0.070 | −311 | −225 | −361 | −294 | −269 | 5.90×10¹⁷ |
| 600 | 3×10²⁰ | −0.003 | −217 | −125 | −274 | −202 | −180 | 1.69×10¹⁸ |
| 600 | 10²¹ | +0.093 | −114 | −11 | −193 | −108 | −97 | 4.94×10¹⁸ |
| 900 | 10¹⁷ | −0.690 | −929 | −853 | −996 | −920 | −904 | 5.05×10¹⁴ |
| 900 | 3×10¹⁷ | −0.604 | −835 | −758 | −902 | −826 | −809 | 1.51×10¹⁵ |
| 900 | 10¹⁸ | −0.511 | −731 | −655 | −799 | −722 | −705 | 5.05×10¹⁵ |
| 900 | 3×10¹⁸ | −0.426 | −636 | −560 | −704 | −627 | −611 | 1.51×10¹⁶ |
| 900 | 10¹⁹ | −0.332 | −532 | −456 | −601 | −524 | −507 | 5.04×10¹⁶ |
| 900 | 3×10¹⁹ | −0.246 | −438 | −361 | −506 | −429 | −413 | 1.51×10¹⁷ |
| 900 | 10²⁰ | −0.150 | −334 | −257 | −403 | −325 | −310 | 4.96×10¹⁷ |
| 900 | 3×10²⁰ | −0.056 | −238 | −160 | −309 | −231 | −217 | 1.44×10¹⁸ |
| 900 | 10²¹ | +0.068 | −129 | −54 | −204 | −127 | −120 | 4.25×10¹⁸ |

With four different tenths of the k-points left out of the fit, the mean S at 300 K and 10¹⁹ electrons per cm³ is −417.0, −417.5, −418.0 and −416.8.

### Limits

The error bar on a Seebeck coefficient from the bands alone is its largest change when a tenth of the k-points is left out of the fit. That covers the sampling alone, and not the functional or the model. Spin–orbit coupling is left out of F1-1, though heavy elements make up much of a band edge in the run that relaxed the cell, so that side's mass is uncertain. No power factor is given for holes. The holes' conductivity mass is over 3 electron masses, so they would go only about an atomic spacing between collisions, and band transport doesn't describe them. No power factor is given for electrons. The electrons' conductivity mass is over 3 electron masses, so they would go only about an atomic spacing between collisions, and band transport doesn't describe them. The holes are so heavy that they may hop, and the Seebeck coefficient of a band then doesn't apply. The electrons are so heavy that they may hop, and the Seebeck coefficient of a band then doesn't apply. The bands are taken as rigid, and as they are at 0 K. Whether the crystal can be doped so far, or survives these temperatures, isn't decided here.
